# The electronic structure of Mn2Cu2Sn2O9, state by state

The nominal charges in Mn2Cu2Sn2O9 are Mn +4, Cu +1, Sn +4 and O -2. A search with a learned interatomic potential found its low states, of which a few were chosen to stand for the rest. The states were relaxed in DFT (VASP 6.6.1, r²SCAN+rVV10, PAW, a cutoff of 600 eV, no spin-orbit coupling and no U), keeping their symmetry. They were picked by the potential's energies, as the lowest states of the close polymorphs and of some unlike ones, with samples of the orderings, so some low states are left out. The relaxations used a coarser k-mesh than the final energies and bands. Spins started parallel, so other magnetic orders weren't tried here. A structure is given by its space group, its conventional cell in Å and degrees, and one atom of each site, with its Wyckoff position and fractional coordinates. Wave vectors and meshes refer to the primitive cell that was calculated, which isn't always the one printed. An atom's neighbours are those within 1.2 times the distance of its nearest, with each distance scaled by the two atoms' covalent radii, and any within the sum of those radii.

F1-1, one ordering of polymorph F1, has 30 atoms in the cell that was calculated.
Its relaxation, from the learned potential's structure, with the volume in Å³/atom, the pressure in GPa, the largest force in eV/Å and the energy in meV/atom above the last step's:
10.850 +1.74 0.466 +3.49
10.934 +0.08 0.094 +1.20
10.937 -0.51 0.057 +0.94
10.909 -0.08 0.062 +0.63
10.887 +0.19 0.075 +0.30
10.888 -0.05 0.046 +0.11
10.867 +0.59 0.057 +0.15
10.887 +0.31 0.029 +0.01
10.900 -0.08 0.023 0.00
Relaxed:
P-1; a 5.621, b 8.113, c 8.387, α 112.5, β 106.1, γ 97.6
Mn 2i 0.673 0.157 0.498
Mn 1h 0.500 0.500 0.500
Mn 1g 0.000 0.500 0.500
Cu 2i 0.060 0.392 0.095
Cu 2i 0.596 0.179 0.145
Sn 2i 0.351 0.323 0.804
Sn 2i 0.038 0.015 0.201
O 2i 0.452 0.124 0.621
O 2i 0.210 0.549 0.367
O 2i 0.331 0.165 0.944
O 2i 0.602 0.811 0.682
O 2i 0.128 0.804 0.644
O 2i 0.692 0.523 0.346
O 2i 0.882 0.145 0.034
O 2i 0.724 0.471 0.984
O 2i 0.036 0.836 0.318
Mn has 4 or 6 O at 1.87–2.20 Å (uncounted ones from 2.28); Cu has 4 O at 1.87–2.15 Å; Sn has 6 O at 2.03–2.13 Å.
By those neighbours, the Mn polyhedra share corners and edges with one another and form sheets; the Cu polyhedra share corners and edges with one another and form isolated groups; the Sn polyhedra share edges with one another and form chains. All the bonds between cations and anions together form a three-dimensional network.

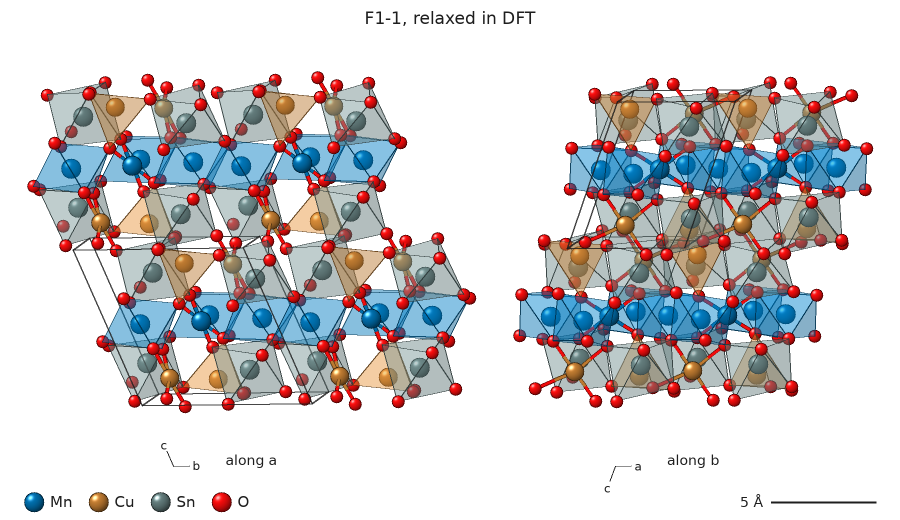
F1-1, relaxed in DFT, seen along a (left) and along b (right), with its conventional cell outlined. Polyhedra are drawn round Mn, Cu and Sn where four to nine neighbours enclose it.

F1-9, an ordering of polymorph F1, has 60 atoms in the cell that was calculated.
Its relaxation, from the learned potential's structure, with the volume in Å³/atom, the pressure in GPa, the largest force in eV/Å and the energy in meV/atom above the last step's:
10.869 +1.66 0.523 +4.05
10.933 +0.21 0.194 +1.50
10.943 -0.32 0.152 +1.45
10.940 -0.32 0.104 +0.99
10.919 +0.10 0.095 +0.80
10.916 +0.10 0.119 +0.60
10.911 +0.29 0.200 +0.62
10.922 +0.19 0.128 +0.37
10.922 +0.13 0.128 +0.37
10.936 +0.22 0.921 +1.17
10.931 +0.10 0.213 +0.33
10.951 -0.24 0.088 +0.12
10.954 -0.14 0.348 +0.67
10.937 +0.02 0.058 +0.05
10.937 -0.01 0.057 +0.05
10.939 0.00 0.150 +0.11
10.937 -0.05 0.032 0.00
Relaxed:
P1; a 8.734, b 9.184, c 9.247, α 104.0, β 100.0, γ 108.6
Mn 0.507 0.008 0.163
Mn 0.249 0.751 0.245
Mn 0.991 0.489 0.328
Mn 0.495 0.000 0.498
Mn 0.743 0.245 0.755
Mn 0.490 0.991 0.839
Mn 0.994 0.498 0.002
Mn 0.590 0.387 0.068
Cu 0.880 0.806 0.181
Cu 0.275 0.130 0.315
Cu 0.228 0.372 0.184
Cu 0.612 0.685 0.311
Cu 0.427 0.327 0.698
Cu 0.777 0.634 0.819
Cu 0.720 0.869 0.685
Cu 0.143 0.220 0.823
Sn 0.424 0.611 0.947
Sn 0.084 0.889 0.566
Sn 0.109 0.916 0.927
Sn 0.390 0.591 0.572
Sn 0.909 0.103 0.436
Sn 0.008 0.507 0.667
Sn 0.610 0.409 0.418
Sn 0.888 0.093 0.074
O 0.479 0.848 0.984
O 0.014 0.656 0.186
O 0.547 0.585 0.773
O 0.023 0.646 0.521
O 0.239 0.559 0.365
O 0.989 0.340 0.145
O 0.253 0.909 0.431
O 0.264 0.943 0.132
O 0.486 0.858 0.302
O 0.386 0.352 0.493
O 0.943 0.889 0.723
O 0.510 0.161 0.347
O 0.118 0.152 0.007
O 0.636 0.643 0.108
O 0.756 0.434 0.271
O 0.242 0.584 0.065
O 0.739 0.062 0.222
O 0.868 0.855 0.394
O 0.978 0.340 0.470
O 0.506 0.148 0.688
O 0.041 0.079 0.269
O 0.520 0.141 0.034
O 0.736 0.058 0.867
O 0.485 0.840 0.648
O 0.751 0.404 0.937
O 0.752 0.442 0.632
O 0.981 0.352 0.808
O 0.878 0.853 0.991
O 0.461 0.424 0.221
O 0.012 0.665 0.864
O 0.616 0.650 0.506
O 0.117 0.130 0.602
O 0.254 0.933 0.777
O 0.737 0.087 0.567
O 0.255 0.562 0.730
O 0.395 0.362 0.903
Mn has 5 or 6 O at 1.85–2.26 Å (uncounted ones from 2.29); Cu has 4 or 5 O at 1.86–2.21 Å (uncounted ones from 2.29); Sn has 6 O at 1.99–2.15 Å.
By those neighbours, the Mn polyhedra share corners and edges with one another and form sheets; the Cu polyhedra share corners and edges with one another and form isolated groups; the Sn polyhedra share corners and edges with one another and form a three-dimensional network. All the bonds between cations and anions together form a three-dimensional network.

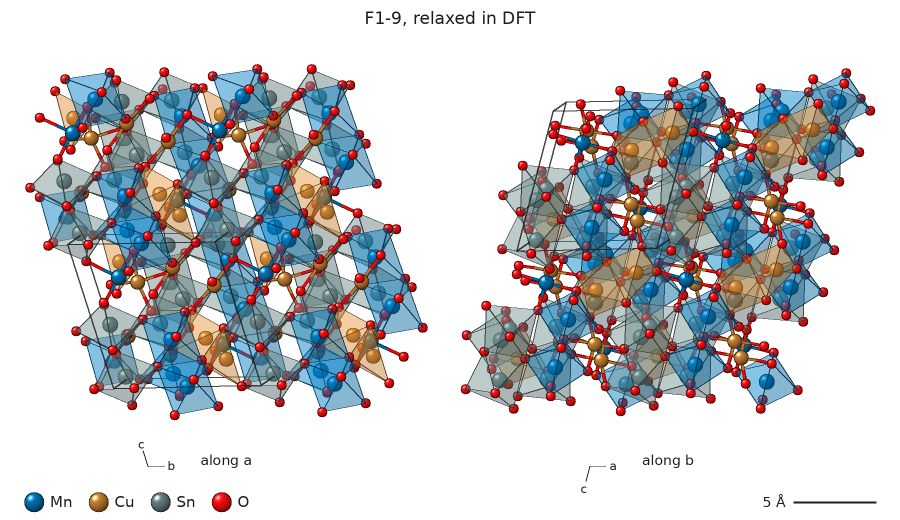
F1-9, relaxed in DFT, seen along a (left) and along b (right), with its conventional cell outlined. Polyhedra are drawn round Mn, Cu and Sn where four to nine neighbours enclose it.

Volume 10.94 Å³/atom. Energy +7.5 meV/atom above DFT's lowest, where the learned potential had +9.7 above its own lowest of these.
On the final k-mesh, 3×3×3, the largest force is 0.030 eV/Å.
The gap is 0.10 eV, and the smallest direct one 0.12 eV.
The valence top lies at k = (0.333, 0.333, 0.000) in the calculated cell's axes in the up spin, and is 57% Cu d, 20% O p and 17% Mn d. Its inverse masses along x, y and z are 0.20, 0.02 and 0.06 per electron mass.
The conduction bottom lies at k = (-0.333, 0.333, 0.000) in the calculated cell's axes in the up spin, and is 62% Cu d, 23% O p and 9% Mn d. Its inverse masses along x, y and z are 0.10, -0.01 and 0.04 per electron mass.
The net moment's size is 24.00 μB for the 60 atoms, with O -0.17 to 0.08, Mn 3.02 to 3.72 and Cu -0.60 to -0.38 in the atoms' spheres.
The relaxation and the bands in r²SCAN+rVV10 took 37381 s on 16 CPU cores (Intel(R) Xeon(R) Processor), not counting earlier runs of it.
The density of states per eV and atom, smeared by 0.1 eV, against the energy in eV from the valence top. An orbital's share counts only what lies in the atoms' spheres. Energies with no states are left out. Columns: total, O p, Mn d, Cu d, Sn p, up, down.
-8.0: 0.08 0.03 0.00 0.00 0.00 0.03 0.05
-7.8: 0.07 0.03 0.01 0.00 0.00 0.06 0.01
-7.6: 0.25 0.11 0.02 0.01 0.02 0.16 0.08
-7.4: 0.38 0.18 0.03 0.02 0.03 0.20 0.18
-7.2: 0.43 0.21 0.03 0.02 0.03 0.23 0.20
-7.0: 0.53 0.25 0.04 0.03 0.04 0.29 0.24
-6.8: 0.59 0.28 0.05 0.03 0.03 0.32 0.27
-6.6: 0.66 0.32 0.06 0.04 0.03 0.34 0.32
-6.4: 0.67 0.32 0.06 0.05 0.03 0.35 0.32
-6.2: 0.70 0.34 0.07 0.05 0.03 0.36 0.34
-6.0: 0.76 0.37 0.08 0.06 0.03 0.39 0.37
-5.8: 0.75 0.37 0.08 0.07 0.02 0.37 0.38
-5.6: 0.74 0.37 0.08 0.07 0.02 0.37 0.37
-5.4: 0.77 0.39 0.08 0.08 0.02 0.38 0.39
-5.2: 0.80 0.41 0.08 0.08 0.02 0.39 0.41
-5.0: 0.85 0.44 0.08 0.09 0.02 0.42 0.43
-4.8: 0.86 0.45 0.08 0.10 0.02 0.42 0.44
-4.6: 0.86 0.45 0.07 0.12 0.02 0.42 0.44
-4.4: 0.85 0.45 0.06 0.12 0.01 0.43 0.42
-4.2: 0.88 0.46 0.06 0.13 0.01 0.43 0.45
-4.0: 0.87 0.46 0.06 0.13 0.01 0.42 0.45
-3.8: 0.88 0.48 0.06 0.14 0.01 0.43 0.45
-3.6: 0.85 0.46 0.07 0.14 0.01 0.43 0.42
-3.4: 0.80 0.41 0.08 0.14 0.01 0.41 0.39
-3.2: 0.72 0.30 0.11 0.18 0.00 0.35 0.36
-3.0: 0.85 0.23 0.19 0.32 0.01 0.42 0.43
-2.8: 1.11 0.28 0.22 0.47 0.01 0.60 0.51
-2.6: 1.09 0.28 0.19 0.49 0.01 0.63 0.46
-2.4: 1.02 0.25 0.15 0.51 0.00 0.64 0.39
-2.2: 0.90 0.22 0.12 0.45 0.00 0.53 0.37
-2.0: 0.67 0.18 0.08 0.33 0.00 0.38 0.29
-1.8: 0.61 0.17 0.08 0.29 0.00 0.42 0.19
-1.6: 0.61 0.18 0.05 0.31 0.00 0.29 0.32
-1.4: 0.57 0.16 0.03 0.32 0.00 0.28 0.29
-1.2: 0.41 0.10 0.03 0.24 0.00 0.24 0.17
-1.0: 0.27 0.06 0.02 0.15 0.00 0.14 0.13
-0.8: 0.23 0.06 0.08 0.07 0.00 0.21 0.02
-0.6: 0.18 0.05 0.08 0.03 0.00 0.18 0.00
-0.4: 0.12 0.03 0.06 0.01 0.00 0.12 0.00
-0.2: 0.12 0.03 0.05 0.02 0.00 0.12 0.00
0.0: 0.12 0.03 0.02 0.06 0.00 0.12 0.00
0.2: 0.23 0.05 0.02 0.13 0.00 0.23 0.00
0.4: 0.23 0.06 0.02 0.12 0.00 0.23 0.00
0.6: 0.16 0.04 0.03 0.07 0.00 0.16 0.00
0.8: 0.08 0.02 0.03 0.01 0.00 0.08 0.00
1.0: 0.11 0.03 0.06 0.01 0.00 0.10 0.00
1.2: 0.28 0.06 0.16 0.01 0.00 0.21 0.08
1.4: 0.32 0.07 0.20 0.01 0.00 0.18 0.15
1.6: 0.24 0.04 0.16 0.00 0.00 0.09 0.15
1.8: 0.25 0.02 0.17 0.00 0.00 0.02 0.22
2.0: 0.28 0.02 0.19 0.00 0.00 0.02 0.26
2.2: 0.40 0.03 0.29 0.00 0.00 0.01 0.39
2.4: 0.41 0.03 0.30 0.00 0.00 0.02 0.39
2.6: 0.38 0.04 0.27 0.00 0.00 0.03 0.36
2.8: 0.32 0.04 0.22 0.00 0.00 0.02 0.30
3.0: 0.21 0.04 0.12 0.00 0.00 0.03 0.18
3.2: 0.27 0.05 0.14 0.00 0.00 0.05 0.21
3.4: 0.29 0.05 0.16 0.00 0.00 0.05 0.24
3.6: 0.32 0.06 0.17 0.00 0.00 0.06 0.26
3.8: 0.30 0.07 0.15 0.00 0.00 0.07 0.24
4.0: 0.25 0.07 0.09 0.00 0.00 0.08 0.16
4.2: 0.20 0.06 0.05 0.00 0.00 0.08 0.12
4.4: 0.16 0.05 0.03 0.00 0.00 0.05 0.11
4.6: 0.16 0.06 0.02 0.00 0.00 0.07 0.09
4.8: 0.09 0.03 0.01 0.00 0.00 0.02 0.07
5.0: 0.08 0.02 0.01 0.00 0.00 0.03 0.05
5.2: 0.11 0.02 0.00 0.01 0.00 0.05 0.05
5.4: 0.08 0.02 0.00 0.00 0.01 0.04 0.04
5.6: 0.22 0.05 0.01 0.01 0.01 0.12 0.10
5.8: 0.17 0.04 0.00 0.00 0.01 0.09 0.08
6.0: 0.11 0.02 0.00 0.00 0.01 0.05 0.06
6.2: 0.16 0.02 0.00 0.00 0.02 0.09 0.07
6.4: 0.22 0.04 0.00 0.00 0.03 0.12 0.10
6.6: 0.26 0.04 0.00 0.00 0.04 0.14 0.12
6.8: 0.31 0.05 0.00 0.00 0.05 0.16 0.15
7.0: 0.33 0.06 0.00 0.01 0.05 0.16 0.16
7.2: 0.33 0.06 0.00 0.01 0.05 0.16 0.17
7.4: 0.28 0.05 0.00 0.01 0.04 0.14 0.15
7.6: 0.26 0.05 0.00 0.01 0.04 0.13 0.13
7.8: 0.27 0.05 0.00 0.01 0.04 0.14 0.13
8.0: 0.26 0.05 0.00 0.00 0.04 0.13 0.13
8.2: 0.25 0.05 0.00 0.00 0.05 0.13 0.13
8.4: 0.26 0.05 0.00 0.00 0.05 0.14 0.12
8.6: 0.28 0.05 0.00 0.00 0.06 0.14 0.14
8.8: 0.27 0.05 0.00 0.00 0.06 0.13 0.14
9.0: 0.27 0.05 0.00 0.00 0.06 0.13 0.14

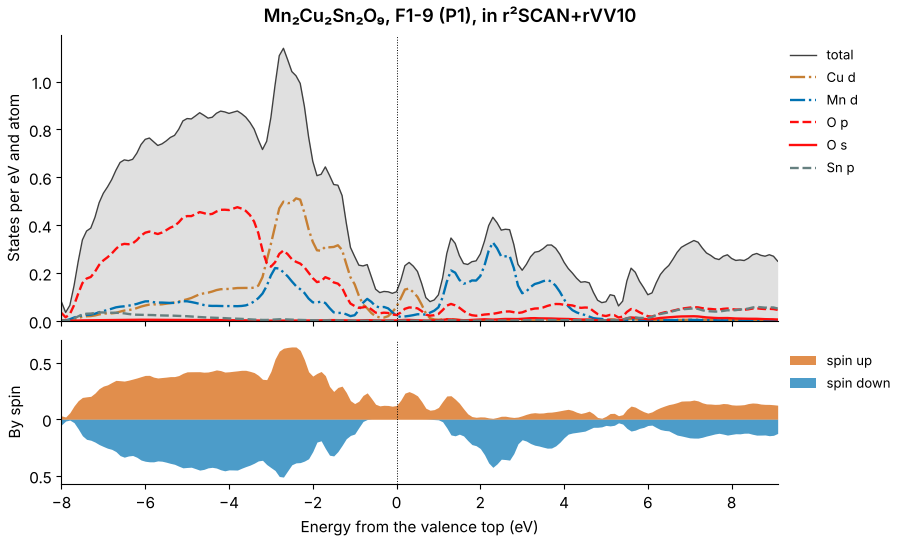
Density of states of F1-9, smeared by 0.1 eV. The gap on the k-mesh is 0.10 eV. The valence top has most weight on Cu d, and the conduction bottom on Cu d. No bands along a path were calculated for this cell of 60 atoms.

F1-SQS, a special quasirandom structure of polymorph F1, has 60 atoms in the cell that was calculated.
Its relaxation, from the learned potential's structure, with the volume in Å³/atom, the pressure in GPa, the largest force in eV/Å and the energy in meV/atom above the last step's:
10.984 +1.41 0.508 +3.45
11.008 +0.94 0.344 +1.75
11.068 -0.57 0.341 +1.69
11.053 -0.20 0.113 +0.88
11.053 -0.26 0.302 +0.42
11.042 -0.02 0.172 +0.13
11.033 +0.07 0.058 +0.02
11.038 -0.08 0.028 0.00
The relaxation didn't finish. Its last structure:
P1; a 8.703, b 8.918, c 9.638, α 104.8, β 97.2, γ 109.7
Mn 0.415 0.618 0.928
Mn 0.535 0.015 0.168
Mn 0.894 0.834 0.182
Mn 0.074 0.880 0.554
Mn 0.302 0.123 0.328
Mn 0.382 0.335 0.680
Mn 0.818 0.629 0.844
Mn 0.616 0.408 0.438
Cu 0.966 0.495 0.329
Cu 0.492 0.996 0.504
Cu 0.122 0.905 0.954
Cu 0.200 0.371 0.178
Cu 0.275 0.558 0.537
Cu 0.035 0.529 0.666
Cu 0.009 0.489 0.004
Cu 0.902 0.100 0.078
Sn 0.245 0.746 0.244
Sn 0.615 0.681 0.319
Sn 0.922 0.121 0.433
Sn 0.749 0.251 0.742
Sn 0.451 0.987 0.829
Sn 0.585 0.398 0.067
Sn 0.679 0.821 0.703
Sn 0.114 0.161 0.818
O 0.470 0.848 0.970
O 0.999 0.668 0.161
O 0.609 0.645 0.806
O 0.021 0.663 0.524
O 0.221 0.563 0.342
O 0.965 0.335 0.143
O 0.251 0.921 0.435
O 0.291 0.948 0.159
O 0.501 0.842 0.322
O 0.389 0.331 0.486
O 0.920 0.919 0.706
O 0.542 0.176 0.349
O 0.124 0.148 0.021
O 0.652 0.657 0.110
O 0.733 0.472 0.289
O 0.266 0.592 0.055
O 0.763 0.045 0.218
O 0.861 0.855 0.380
O 0.015 0.367 0.484
O 0.490 0.160 0.688
O 0.071 0.068 0.287
O 0.514 0.157 0.031
O 0.706 0.054 0.839
O 0.440 0.805 0.642
O 0.750 0.422 0.931
O 0.762 0.443 0.657
O 0.998 0.323 0.823
O 0.896 0.851 0.997
O 0.437 0.437 0.216
O 0.043 0.663 0.858
O 0.628 0.636 0.510
O 0.123 0.129 0.601
O 0.217 0.971 0.789
O 0.740 0.079 0.555
O 0.288 0.503 0.711
O 0.378 0.365 0.887
Mn has 3 to 5 O at 1.76–2.24 Å (uncounted ones from 2.14); Cu has 4 or 5 O at 1.87–2.23 Å (uncounted ones from 2.29); Sn has 5 or 6 O at 1.94–2.29 Å.
By those neighbours, the Mn polyhedra share corners and edges with one another and form sheets; the Cu polyhedra share corners and edges with one another and form isolated groups and chains; the Sn polyhedra share corners and edges with one another and form sheets. All the bonds between cations and anions together form a three-dimensional network.

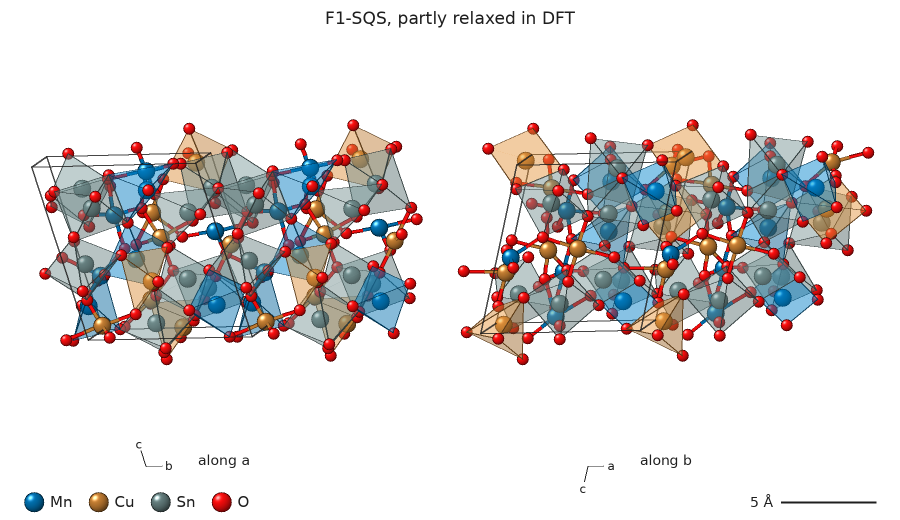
F1-SQS, partly relaxed in DFT, seen along a (left) and along b (right), with its conventional cell outlined. Polyhedra are drawn round Mn, Cu and Sn where four to nine neighbours enclose it.

Volume 11.04 Å³/atom. Energy +103.3 meV/atom above DFT's lowest, where the learned potential had +110.3 above its own lowest of these.
On the final k-mesh, 3×3×3, the largest force is 0.256 eV/Å.
The gap is 0.45 eV, and the smallest direct one 0.49 eV.
The valence top lies at k = (-0.333, 0.333, 0.000) in the calculated cell's axes in the up spin, and is 51% Cu d, 34% O p and 11% Mn d. Its inverse masses along x, y and z are 0.09, 0.25 and 0.35 per electron mass.
The conduction bottom lies at k = (0.333, -0.333, 0.333) in the calculated cell's axes in the up spin, and is 56% Mn d, 23% O p, 14% Cu d and 4% O s. Its inverse masses along x, y and z are 0.18, 0.10 and 0.19 per electron mass.
The net moment's size is 30.00 μB for the 60 atoms, with O -0.07 to 0.14, Mn 3.56 to 3.68 and Cu -0.60 to 0.60 in the atoms' spheres.
The relaxation and the bands in r²SCAN+rVV10 took 26240 s on 16 CPU cores (Intel(R) Xeon(R) Processor), not counting earlier runs of it.
The density of states per eV and atom, smeared by 0.1 eV, against the energy in eV from the valence top. An orbital's share counts only what lies in the atoms' spheres. Energies with no states are left out. Columns: total, O p, Mn d, Cu d, up, down.
-8.0: 0.14 0.05 0.00 0.00 0.06 0.07
-7.8: 0.06 0.02 0.00 0.00 0.03 0.03
-7.6: 0.10 0.04 0.00 0.00 0.06 0.04
-7.4: 0.17 0.07 0.02 0.01 0.12 0.04
-7.2: 0.27 0.12 0.02 0.01 0.20 0.07
-7.0: 0.40 0.19 0.03 0.02 0.23 0.17
-6.8: 0.52 0.25 0.03 0.03 0.27 0.26
-6.6: 0.60 0.29 0.04 0.04 0.32 0.28
-6.4: 0.64 0.31 0.05 0.04 0.34 0.30
-6.2: 0.67 0.32 0.06 0.05 0.35 0.32
-6.0: 0.63 0.30 0.06 0.05 0.34 0.29
-5.8: 0.71 0.34 0.06 0.08 0.37 0.34
-5.6: 0.74 0.35 0.07 0.09 0.39 0.35
-5.4: 0.75 0.37 0.08 0.08 0.41 0.35
-5.2: 0.75 0.37 0.07 0.08 0.39 0.36
-5.0: 0.78 0.39 0.08 0.08 0.40 0.38
-4.8: 0.78 0.40 0.07 0.09 0.38 0.40
-4.6: 0.79 0.41 0.07 0.09 0.39 0.41
-4.4: 0.84 0.43 0.08 0.10 0.42 0.42
-4.2: 0.83 0.43 0.08 0.11 0.43 0.41
-4.0: 0.87 0.45 0.08 0.12 0.45 0.42
-3.8: 0.91 0.47 0.09 0.13 0.47 0.44
-3.6: 0.90 0.46 0.09 0.14 0.47 0.43
-3.4: 0.92 0.48 0.09 0.15 0.45 0.47
-3.2: 0.86 0.43 0.09 0.15 0.40 0.45
-3.0: 0.84 0.37 0.12 0.20 0.42 0.42
-2.8: 0.88 0.30 0.15 0.28 0.49 0.39
-2.6: 1.02 0.27 0.17 0.45 0.61 0.41
-2.4: 1.05 0.26 0.17 0.49 0.64 0.41
-2.2: 1.06 0.25 0.16 0.52 0.59 0.47
-2.0: 0.86 0.22 0.12 0.41 0.49 0.37
-1.8: 0.73 0.19 0.10 0.36 0.44 0.29
-1.6: 0.73 0.20 0.09 0.36 0.38 0.34
-1.4: 0.63 0.18 0.08 0.29 0.36 0.26
-1.2: 0.57 0.17 0.07 0.25 0.33 0.24
-1.0: 0.53 0.16 0.08 0.22 0.32 0.20
-0.8: 0.42 0.13 0.07 0.17 0.26 0.16
-0.6: 0.27 0.09 0.06 0.09 0.19 0.08
-0.4: 0.27 0.09 0.07 0.07 0.21 0.06
-0.2: 0.11 0.04 0.02 0.04 0.11 0.00
0.0: 0.09 0.03 0.01 0.04 0.09 0.00
0.2: 0.01 0.00 0.00 0.00 0.01 0.00
0.4: 0.10 0.02 0.03 0.04 0.07 0.04
0.6: 0.24 0.06 0.04 0.11 0.18 0.06
0.8: 0.23 0.06 0.03 0.11 0.16 0.07
1.0: 0.15 0.04 0.05 0.04 0.13 0.02
1.2: 0.24 0.07 0.06 0.08 0.17 0.07
1.4: 0.12 0.03 0.05 0.02 0.10 0.02
1.6: 0.16 0.04 0.07 0.01 0.12 0.04
1.8: 0.26 0.05 0.15 0.01 0.12 0.14
2.0: 0.34 0.04 0.23 0.00 0.06 0.28
2.2: 0.39 0.03 0.28 0.00 0.02 0.37
2.4: 0.45 0.04 0.32 0.00 0.03 0.42
2.6: 0.44 0.04 0.32 0.00 0.01 0.43
2.8: 0.44 0.04 0.31 0.00 0.02 0.42
3.0: 0.32 0.04 0.20 0.00 0.03 0.29
3.2: 0.26 0.04 0.15 0.00 0.04 0.22
3.4: 0.31 0.06 0.16 0.00 0.06 0.25
3.6: 0.28 0.06 0.14 0.00 0.07 0.22
3.8: 0.27 0.06 0.13 0.00 0.06 0.21
4.0: 0.24 0.06 0.10 0.00 0.05 0.18
4.2: 0.24 0.07 0.09 0.00 0.07 0.17
4.4: 0.17 0.05 0.04 0.00 0.05 0.11
4.6: 0.14 0.05 0.02 0.00 0.06 0.08
4.8: 0.13 0.05 0.01 0.00 0.05 0.08
5.0: 0.07 0.03 0.01 0.00 0.00 0.07
5.2: 0.05 0.01 0.00 0.00 0.04 0.01
5.4: 0.09 0.02 0.00 0.00 0.08 0.01
5.6: 0.13 0.03 0.01 0.00 0.05 0.07
5.8: 0.14 0.03 0.01 0.00 0.07 0.07
6.0: 0.16 0.03 0.00 0.00 0.09 0.07
6.2: 0.18 0.03 0.01 0.00 0.10 0.08
6.4: 0.22 0.04 0.01 0.00 0.10 0.11
6.6: 0.20 0.04 0.01 0.00 0.10 0.11
6.8: 0.24 0.04 0.01 0.00 0.13 0.11
7.0: 0.29 0.05 0.01 0.00 0.15 0.14
7.2: 0.29 0.05 0.01 0.00 0.14 0.15
7.4: 0.29 0.06 0.01 0.00 0.15 0.14
7.6: 0.29 0.06 0.01 0.00 0.15 0.14
7.8: 0.27 0.05 0.00 0.00 0.13 0.14
8.0: 0.28 0.05 0.00 0.00 0.15 0.13
8.2: 0.27 0.05 0.00 0.00 0.14 0.13
8.4: 0.26 0.05 0.00 0.00 0.14 0.12
8.6: 0.26 0.05 0.00 0.00 0.13 0.13
8.8: 0.25 0.05 0.00 0.00 0.12 0.13
9.0: 0.24 0.04 0.00 0.00 0.11 0.12
9.2: 0.23 0.04 0.00 0.00 0.10 0.13

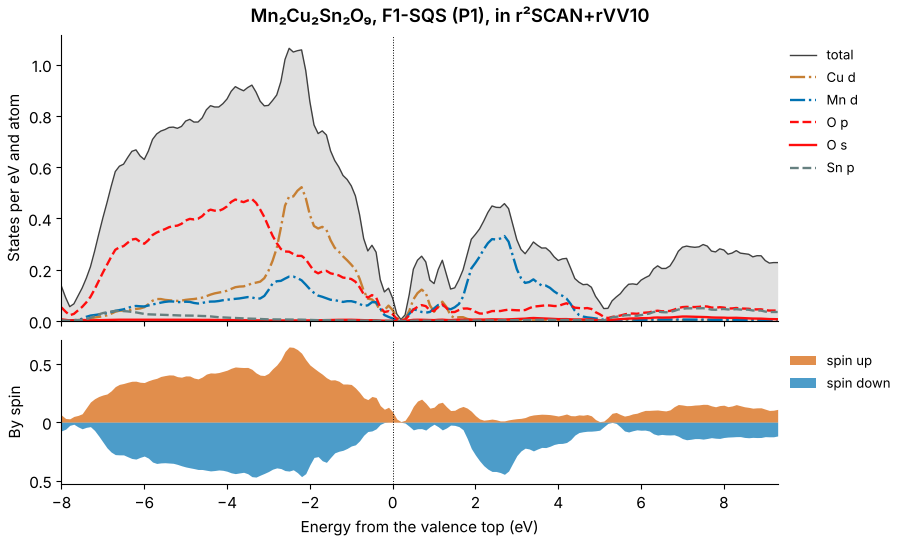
Density of states of F1-SQS, smeared by 0.1 eV. The gap on the k-mesh is 0.45 eV. The valence top has most weight on Cu d, and the conduction bottom on Mn d. No bands along a path were calculated for this cell of 60 atoms.

S789, an ordered state of polymorph F1, has 30 atoms in the cell that was calculated.
Its relaxation, from the learned potential's structure, with the volume in Å³/atom, the pressure in GPa, the largest force in eV/Å and the energy in meV/atom above the last step's:
10.843 +1.33 0.403 +2.03
10.904 +0.16 0.048 +0.03
10.916 -0.29 0.013 +0.02
10.905 +0.15 0.006 0.00
Relaxed:
P-1; a 5.564, b 8.178, c 8.427, α 112.7, β 106.7, γ 96.9
Mn 2i 0.668 0.154 0.494
Mn 2i 0.079 0.399 0.117
Cu 1h 0.500 0.500 0.500
Cu 1g 0.000 0.500 0.500
Cu 2i 0.593 0.187 0.151
Sn 2i 0.349 0.327 0.799
Sn 2i 0.033 0.006 0.196
O 2i 0.447 0.117 0.619
O 2i 0.226 0.583 0.382
O 2i 0.318 0.195 0.963
O 2i 0.610 0.826 0.688
O 2i 0.144 0.828 0.652
O 2i 0.685 0.512 0.334
O 2i 0.876 0.142 0.038
O 2i 0.731 0.464 0.989
O 2i 0.040 0.836 0.321
Mn has 4 or 6 O at 1.86–2.16 Å; Cu has 4 O at 1.89–2.06 Å; Sn has 6 O at 2.00–2.15 Å.
By those neighbours, the Mn polyhedra share corners and edges with one another and form chains; the Cu polyhedra share edges with one another and form isolated groups and chains; the Sn polyhedra share edges with one another and form chains. All the bonds between cations and anions together form a three-dimensional network.

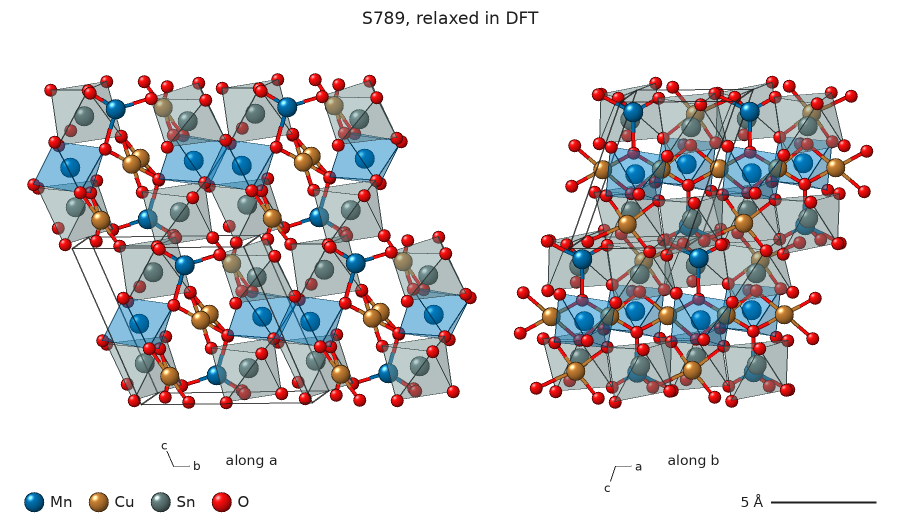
S789, relaxed in DFT, seen along a (left) and along b (right), with its conventional cell outlined. Polyhedra are drawn round Mn and Sn where four to nine neighbours enclose it.

Volume 10.91 Å³/atom. Energy +26.4 meV/atom above DFT's lowest, where the learned potential had +34.0 above its own lowest of these.
On the final k-mesh, 5×3×3, the largest force is 0.008 eV/Å.
The gap is 0.48 eV, and the smallest direct one 0.60 eV.
The valence top lies at Y in the up spin, and is 57% Mn d, 33% O p and 6% Cu d. Its inverse masses along x, y and z are -0.47, -0.65 and -0.01 per electron mass.
The conduction bottom lies at R_2 in the up spin, and is 52% Cu d, 19% O p, 18% Mn d and 4% O s. Its inverse masses along x, y and z are 0.45, 0.26 and 0.12 per electron mass.
The net moment's size is 12.00 μB for the 30 atoms, with O -0.14 to 0.07, Mn 2.87 to 4.27 and Cu -0.62 to -0.58 in the atoms' spheres.
The relaxation and the bands in r²SCAN+rVV10 took 4295 s on 16 CPU cores (AMD EPYC).
The bands nearest the valence top, in eV from it, for the up spin:
Γ: -1.01 -0.90 -0.85 -0.55 -0.45 -0.44 -0.12 -0.08 0.84 0.89 1.04 1.28 1.53 1.58 1.76 1.85
X: -0.97 -0.81 -0.68 -0.66 -0.49 -0.46 -0.20 -0.10 0.64 0.73 0.95 1.00 1.15 1.18 1.45 1.71
Y: -1.11 -0.91 -0.80 -0.67 -0.47 -0.45 0.00 0.00 0.83 0.90 1.06 1.11 1.45 1.67 1.80 1.95
Z: -1.16 -0.80 -0.76 -0.65 -0.52 -0.40 -0.08 0.00 0.64 0.96 1.01 1.23 1.55 1.70 1.81 1.96
R_2: -1.00 -0.81 -0.73 -0.62 -0.51 -0.49 -0.24 -0.12 0.48 0.57 0.88 0.94 1.40 1.56 1.64 1.84
T_2: -0.99 -0.94 -0.81 -0.74 -0.46 -0.38 -0.06 -0.02 0.75 0.95 0.96 1.34 1.43 1.66 1.88 1.92
U_2: -1.00 -0.89 -0.72 -0.67 -0.48 -0.40 -0.22 -0.20 0.50 0.60 1.02 1.08 1.25 1.47 1.56 1.75
V_2: -0.99 -0.90 -0.62 -0.61 -0.52 -0.48 -0.28 -0.19 0.58 0.69 0.74 0.91 1.20 1.38 1.47 1.81
0.5 of the way from Γ to X: -1.04 -0.81 -0.77 -0.60 -0.54 -0.41 -0.15 -0.09 0.74 0.85 1.01 1.17 1.34 1.47 1.60 1.73
0.5 of the way from Y to Γ: -1.09 -0.86 -0.79 -0.61 -0.49 -0.46 -0.08 -0.03 0.84 0.90 1.04 1.21 1.48 1.65 1.78 1.96
0.5 of the way from Γ to Z: -1.08 -0.83 -0.75 -0.63 -0.50 -0.42 -0.10 -0.04 0.72 0.96 1.01 1.26 1.54 1.66 1.77 1.97
0.5 of the way from R_2 to Γ: -1.02 -0.83 -0.80 -0.62 -0.49 -0.38 -0.18 -0.11 0.65 0.81 0.94 1.08 1.45 1.59 1.72 1.88
0.5 of the way from Γ to T_2: -1.02 -0.92 -0.83 -0.64 -0.47 -0.39 -0.09 -0.05 0.78 0.95 0.99 1.29 1.51 1.66 1.79 1.95
0.5 of the way from U_2 to Γ: -0.98 -0.87 -0.79 -0.64 -0.46 -0.40 -0.15 -0.12 0.65 0.81 0.99 1.18 1.40 1.48 1.70 1.85
0.5 of the way from Γ to V_2: -1.00 -0.89 -0.75 -0.62 -0.55 -0.43 -0.15 -0.07 0.74 0.86 0.97 1.13 1.35 1.46 1.62 1.73
The bands nearest the valence top, in eV from it, for the down spin:
Γ: -1.58 -1.50 -1.26 -1.14 -0.90 -0.86 -0.79 -0.33 1.35 1.47 1.60 1.61 1.66 1.82 1.92 2.35
X: -1.52 -1.51 -1.33 -1.30 -1.15 -1.12 -1.03 -0.78 1.46 1.54 1.54 1.64 1.86 1.96 2.37 2.51
Y: -1.79 -1.41 -1.29 -1.11 -1.03 -0.87 -0.73 -0.33 1.34 1.47 1.56 1.58 1.70 1.88 2.34 2.36
Z: -1.80 -1.35 -1.23 -1.13 -1.06 -0.88 -0.71 -0.34 1.39 1.44 1.59 1.62 1.66 1.85 2.33 2.68
R_2: -1.61 -1.43 -1.37 -1.23 -1.15 -1.14 -1.05 -0.81 1.41 1.54 1.55 1.66 1.76 1.92 2.51 2.59
T_2: -1.63 -1.47 -1.24 -1.17 -0.96 -0.80 -0.79 -0.33 1.26 1.47 1.60 1.61 1.69 1.84 2.54 2.56
U_2: -1.61 -1.50 -1.34 -1.22 -1.16 -1.03 -1.01 -0.81 1.41 1.55 1.57 1.62 1.80 1.94 2.51 2.56
V_2: -1.55 -1.52 -1.35 -1.33 -1.23 -1.12 -1.08 -0.78 1.34 1.55 1.57 1.65 1.86 1.97 2.18 2.44
0.5 of the way from Γ to X: -1.54 -1.48 -1.28 -1.21 -1.06 -1.00 -0.90 -0.55 1.44 1.51 1.58 1.64 1.74 1.90 2.40 2.51
0.5 of the way from Y to Γ: -1.76 -1.42 -1.22 -1.19 -0.95 -0.87 -0.76 -0.33 1.35 1.47 1.58 1.59 1.69 1.85 2.21 2.40
0.5 of the way from Γ to Z: -1.70 -1.40 -1.22 -1.17 -0.97 -0.86 -0.75 -0.33 1.39 1.45 1.59 1.62 1.66 1.84 2.18 2.40
0.5 of the way from R_2 to Γ: -1.58 -1.45 -1.24 -1.21 -1.08 -0.96 -0.94 -0.59 1.41 1.51 1.61 1.63 1.70 1.89 2.41 2.65
0.5 of the way from Γ to T_2: -1.62 -1.47 -1.25 -1.15 -0.93 -0.82 -0.80 -0.33 1.31 1.47 1.59 1.62 1.68 1.83 2.32 2.46
0.5 of the way from U_2 to Γ: -1.60 -1.43 -1.29 -1.19 -1.05 -0.94 -0.90 -0.57 1.46 1.47 1.58 1.63 1.71 1.90 2.44 2.50
0.5 of the way from Γ to V_2: -1.64 -1.45 -1.31 -1.21 -1.08 -0.97 -0.90 -0.55 1.39 1.50 1.58 1.61 1.76 1.92 2.46 2.56
The density of states per eV and atom, smeared by 0.1 eV, against the energy in eV from the valence top. An orbital's share counts only what lies in the atoms' spheres. Energies with no states are left out. Columns: total, O p, Mn d, Cu d, Sn p, up, down.
-8.0: 0.18 0.07 0.01 0.01 0.00 0.08 0.10
-7.8: 0.09 0.04 0.00 0.00 0.00 0.04 0.05
-7.6: 0.01 0.00 0.00 0.00 0.00 0.01 0.01
-7.4: 0.08 0.04 0.01 0.00 0.01 0.06 0.02
-7.2: 0.30 0.14 0.02 0.02 0.03 0.21 0.10
-7.0: 0.48 0.23 0.03 0.03 0.04 0.25 0.23
-6.8: 0.49 0.23 0.04 0.03 0.04 0.28 0.22
-6.6: 0.56 0.26 0.05 0.03 0.04 0.28 0.28
-6.4: 0.62 0.29 0.07 0.04 0.03 0.34 0.28
-6.2: 0.70 0.33 0.08 0.05 0.03 0.36 0.34
-6.0: 0.66 0.32 0.06 0.06 0.03 0.28 0.38
-5.8: 0.64 0.31 0.05 0.07 0.02 0.26 0.38
-5.6: 0.71 0.34 0.06 0.08 0.02 0.32 0.38
-5.4: 0.68 0.33 0.05 0.08 0.02 0.32 0.36
-5.2: 0.69 0.34 0.06 0.07 0.02 0.36 0.33
-5.0: 0.70 0.35 0.06 0.07 0.02 0.39 0.31
-4.8: 0.78 0.40 0.07 0.08 0.02 0.41 0.37
-4.6: 0.84 0.42 0.08 0.10 0.02 0.43 0.40
-4.4: 0.83 0.42 0.07 0.12 0.02 0.44 0.40
-4.2: 0.86 0.43 0.07 0.14 0.02 0.46 0.40
-4.0: 0.85 0.43 0.06 0.15 0.01 0.44 0.41
-3.8: 0.88 0.45 0.06 0.16 0.01 0.44 0.43
-3.6: 0.83 0.43 0.06 0.14 0.01 0.42 0.41
-3.4: 0.81 0.42 0.06 0.14 0.01 0.40 0.41
-3.2: 0.89 0.46 0.07 0.16 0.01 0.43 0.46
-3.0: 0.83 0.43 0.09 0.15 0.01 0.40 0.43
-2.8: 0.73 0.32 0.09 0.18 0.01 0.40 0.34
-2.6: 0.90 0.29 0.09 0.39 0.01 0.40 0.50
-2.4: 1.11 0.33 0.10 0.53 0.01 0.49 0.62
-2.2: 1.14 0.30 0.10 0.61 0.01 0.49 0.65
-2.0: 1.14 0.30 0.14 0.57 0.00 0.70 0.44
-1.8: 0.81 0.19 0.15 0.38 0.00 0.68 0.13
-1.6: 0.61 0.13 0.16 0.25 0.00 0.47 0.14
-1.4: 0.56 0.14 0.14 0.21 0.00 0.33 0.23
-1.2: 0.68 0.20 0.15 0.24 0.00 0.35 0.33
-1.0: 0.54 0.18 0.09 0.20 0.00 0.26 0.28
-0.8: 0.44 0.14 0.07 0.18 0.00 0.28 0.17
-0.6: 0.35 0.10 0.07 0.14 0.00 0.29 0.07
-0.4: 0.28 0.08 0.08 0.08 0.00 0.23 0.05
-0.2: 0.20 0.06 0.10 0.02 0.00 0.19 0.01
0.0: 0.14 0.04 0.07 0.01 0.00 0.14 0.00
0.2: 0.01 0.00 0.00 0.00 0.00 0.01 0.00
0.4: 0.02 0.00 0.00 0.01 0.00 0.02 0.00
0.6: 0.13 0.03 0.02 0.07 0.00 0.13 0.00
0.8: 0.20 0.05 0.04 0.09 0.00 0.20 0.00
1.0: 0.23 0.06 0.06 0.08 0.00 0.23 0.00
1.2: 0.16 0.04 0.06 0.05 0.00 0.13 0.03
1.4: 0.43 0.07 0.23 0.06 0.00 0.19 0.23
1.6: 0.63 0.10 0.41 0.05 0.00 0.21 0.42
1.8: 0.40 0.08 0.25 0.02 0.00 0.18 0.22
2.0: 0.15 0.03 0.10 0.00 0.00 0.05 0.10
2.2: 0.05 0.01 0.02 0.00 0.00 0.00 0.04
2.4: 0.19 0.03 0.10 0.00 0.00 0.01 0.17
2.6: 0.15 0.02 0.07 0.00 0.00 0.02 0.12
2.8: 0.12 0.02 0.06 0.00 0.00 0.01 0.11
3.0: 0.17 0.03 0.10 0.00 0.00 0.01 0.15
3.2: 0.21 0.04 0.11 0.00 0.00 0.03 0.18
3.4: 0.21 0.03 0.12 0.00 0.00 0.03 0.18
3.6: 0.20 0.03 0.10 0.00 0.00 0.03 0.17
3.8: 0.49 0.06 0.29 0.00 0.00 0.07 0.42
4.0: 0.45 0.05 0.28 0.00 0.00 0.05 0.40
4.2: 0.33 0.06 0.16 0.00 0.00 0.08 0.25
4.4: 0.30 0.06 0.12 0.00 0.00 0.08 0.22
4.6: 0.30 0.07 0.12 0.00 0.00 0.09 0.22
4.8: 0.27 0.08 0.07 0.00 0.00 0.09 0.18
5.0: 0.16 0.06 0.02 0.00 0.00 0.05 0.11
5.2: 0.06 0.02 0.01 0.00 0.00 0.00 0.06
5.4: 0.01 0.00 0.00 0.00 0.00 0.01 0.01
5.6: 0.07 0.02 0.00 0.00 0.00 0.06 0.00
5.8: 0.19 0.04 0.01 0.01 0.01 0.13 0.06
6.0: 0.23 0.05 0.01 0.01 0.01 0.12 0.11
6.2: 0.12 0.03 0.01 0.00 0.01 0.06 0.06
6.4: 0.18 0.04 0.01 0.00 0.02 0.11 0.08
6.6: 0.18 0.03 0.01 0.00 0.02 0.09 0.08
6.8: 0.19 0.03 0.01 0.00 0.03 0.10 0.09
7.0: 0.21 0.04 0.01 0.00 0.03 0.11 0.10
7.2: 0.24 0.04 0.01 0.00 0.03 0.12 0.12
7.4: 0.29 0.05 0.01 0.00 0.04 0.16 0.13
7.6: 0.30 0.05 0.01 0.00 0.05 0.16 0.14
7.8: 0.34 0.06 0.01 0.00 0.05 0.18 0.16
8.0: 0.30 0.05 0.01 0.00 0.05 0.13 0.17
8.2: 0.29 0.05 0.01 0.00 0.05 0.13 0.17
8.4: 0.28 0.05 0.01 0.00 0.05 0.13 0.15
8.6: 0.27 0.05 0.01 0.00 0.06 0.15 0.12
8.8: 0.30 0.06 0.01 0.00 0.06 0.14 0.15
9.0: 0.28 0.05 0.01 0.00 0.06 0.14 0.14
9.2: 0.27 0.05 0.01 0.00 0.06 0.12 0.14
9.4: 0.28 0.06 0.01 0.00 0.06 0.14 0.14

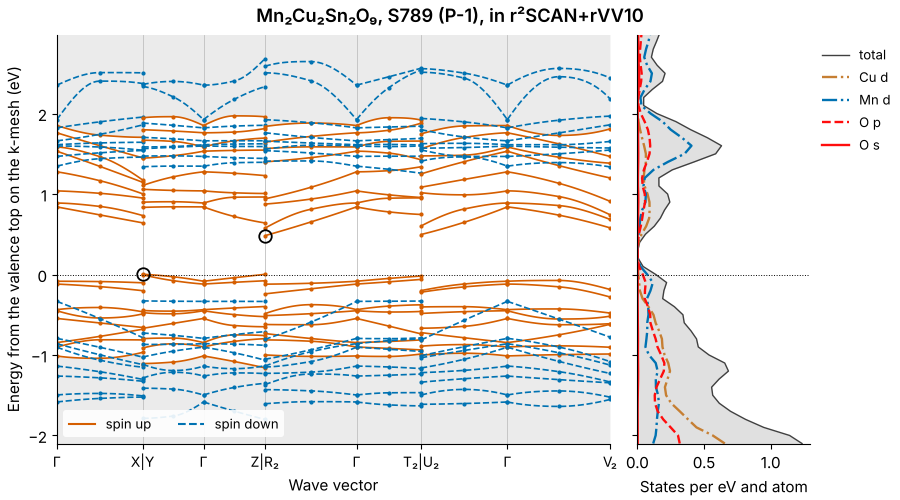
Bands and density of states of S789, in its cell of 30 atoms. The gap is 0.48 eV and indirect. The valence top lies at Y with most weight on Mn d, and the conduction bottom at R₂ with most on Cu d. Dots are calculated levels and lines join them in order of energy; only 16 bands round the valence top were kept for each spin, and any others lie in the grey areas. Rings mark the band edges.
